# Thermoelectric transport: Si3Ge3C10Se2S2N20F20, polymorph S2

The bands are VASP's, in r²SCAN, with a Hubbard U where the polymorph has one.

The nominal charges in Si3Ge3C10Se2S2N20F20 are Si +4, Ge +4, C +4, Se +4, S +4, N -3 and F -1.

## Thermoelectric transport in Si3Ge3C10Se2S2N20F20 (S2)

The values are those of state S2, which stands for the polymorph. The bands, and any rates of scattering, are those of the calculation of the carriers.

### From the bands alone

The Seebeck coefficient S is the mean entropy that a carrier takes with it, over its charge. It depends on how the time between collisions changes with energy, and not on its size, so with few carriers, all of one kind, the bands nearly settle it. Rigid bands are filled to each doping. Two simple models show how much it hangs on the scattering: one time for all carriers, and a rate in proportion to the density of states, as sound waves give. σ/τ is the conductivity for each second of that one time. A mean S is tr(σS)/tr σ, in which each direction counts by its conductivity, so off-diagonal terms can put it outside the three entries shown. The second model's rate can turn the sign of S, which is that model's doing and no prediction. Where heat excites about as many carriers as the doping gives, electrons and holes cancel in S, which then hangs on the gap and on the ratio of their times.

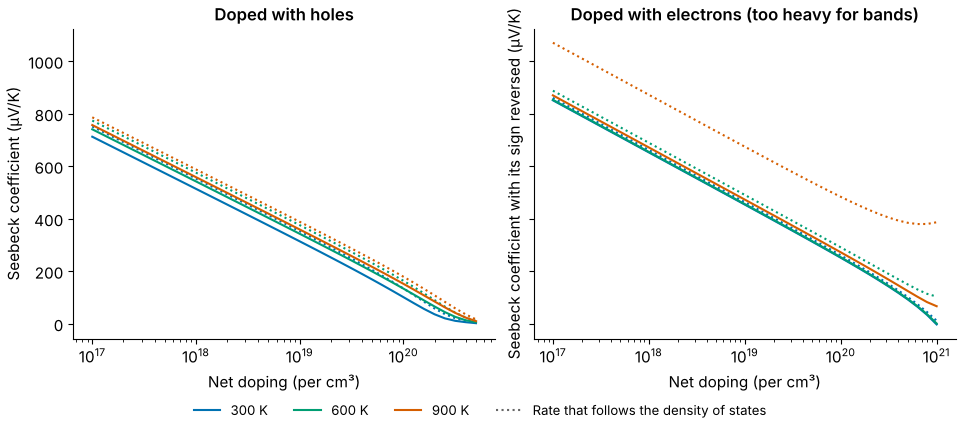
The Seebeck coefficient of Si3Ge3C10Se2S2N20F20 (S2) from its bands alone, for grains side by side. Solid lines give every carrier the same time between collisions, and dotted ones a rate of scattering in proportion to the density of states. Where the carriers are too heavy for bands, the values are only formal.

With holes, BoltzTraP2's sums give the following, with S in μV/K:

| T (K) | Net doping per cm³ | Fermi level into the band (eV) | S xx | S yy | S zz | Mean S | Mean S in the second model | σ/τ (S/(m s)) |
| --- | --- | --- | --- | --- | --- | --- | --- | --- |
| 300 | 10¹⁷ | −0.177 | +712 | +619 | +608 | +712 | +751 | 9.49×10¹⁵ |
| 300 | 3×10¹⁷ | −0.148 | +618 | +524 | +513 | +618 | +656 | 2.85×10¹⁶ |
| 300 | 10¹⁸ | −0.117 | +514 | +420 | +409 | +514 | +553 | 9.48×10¹⁶ |
| 300 | 3×10¹⁸ | −0.088 | +419 | +325 | +313 | +419 | +458 | 2.84×10¹⁷ |
| 300 | 10¹⁹ | −0.056 | +314 | +218 | +206 | +314 | +352 | 9.46×10¹⁷ |
| 300 | 3×10¹⁹ | −0.023 | +216 | +117 | +102 | +216 | +253 | 2.82×10¹⁸ |
| 300 | 10²⁰ | +0.028 | +101 | +2 | −32 | +101 | +134 | 9.10×10¹⁸ |
| 300 | 3×10²⁰ | +0.193 | +12 | +39 | +36 | +12 | +24 | 2.19×10¹⁹ |
| 600 | 10¹⁷ | −0.372 | +741 | +666 | +646 | +741 | +774 | 8.89×10¹⁵ |
| 600 | 3×10¹⁷ | −0.315 | +646 | +571 | +552 | +646 | +679 | 2.67×10¹⁶ |
| 600 | 10¹⁸ | −0.253 | +542 | +468 | +448 | +542 | +575 | 8.89×10¹⁶ |
| 600 | 3×10¹⁸ | −0.195 | +447 | +373 | +353 | +447 | +480 | 2.66×10¹⁷ |
| 600 | 10¹⁹ | −0.131 | +343 | +268 | +247 | +343 | +376 | 8.86×10¹⁷ |
| 600 | 3×10¹⁹ | −0.068 | +245 | +173 | +148 | +245 | +278 | 2.64×10¹⁸ |
| 600 | 10²⁰ | +0.018 | +134 | +75 | +38 | +134 | +164 | 8.50×10¹⁸ |
| 600 | 3×10²⁰ | +0.199 | +30 | +71 | +91 | +30 | +47 | 2.12×10¹⁹ |
| 900 | 10¹⁷ | −0.575 | +757 | +707 | +682 | +757 | +786 | 8.38×10¹⁵ |
| 900 | 3×10¹⁷ | −0.489 | +662 | +613 | +588 | +662 | +692 | 2.51×10¹⁶ |
| 900 | 10¹⁸ | −0.396 | +558 | +509 | +484 | +558 | +588 | 8.38×10¹⁶ |
| 900 | 3×10¹⁸ | −0.310 | +463 | +415 | +389 | +463 | +493 | 2.51×10¹⁷ |
| 900 | 10¹⁹ | −0.214 | +359 | +311 | +285 | +359 | +388 | 8.35×10¹⁷ |
| 900 | 3×10¹⁹ | −0.122 | +262 | +218 | +190 | +262 | +291 | 2.48×10¹⁸ |
| 900 | 10²⁰ | −0.001 | +152 | +126 | +95 | +152 | +179 | 7.99×10¹⁸ |
| 900 | 3×10²⁰ | +0.205 | +46 | +83 | +97 | +46 | +64 | 2.03×10¹⁹ |

With four different tenths of the k-points left out of the fit, the mean S at 300 K and 10¹⁹ holes per cm³ is +314.2, +313.9, +313.9 and +313.9.

With electrons, which are too heavy for band transport, so that these are formal values, BoltzTraP2's sums give the following, with S in μV/K:

| T (K) | Net doping per cm³ | Fermi level into the band (eV) | S xx | S yy | S zz | Mean S | Mean S in the second model | σ/τ (S/(m s)) |
| --- | --- | --- | --- | --- | --- | --- | --- | --- |
| 300 | 10¹⁷ | −0.230 | −880 | −855 | −820 | −851 | −860 | 1.79×10¹⁴ |
| 300 | 3×10¹⁷ | −0.202 | −786 | −760 | −725 | −756 | −766 | 5.37×10¹⁴ |
| 300 | 10¹⁸ | −0.171 | −682 | −657 | −621 | −653 | −662 | 1.79×10¹⁵ |
| 300 | 3×10¹⁸ | −0.142 | −587 | −562 | −527 | −558 | −567 | 5.36×10¹⁵ |
| 300 | 10¹⁹ | −0.111 | −483 | −458 | −423 | −454 | −463 | 1.78×10¹⁶ |
| 300 | 3×10¹⁹ | −0.082 | −388 | −362 | −327 | −358 | −368 | 5.31×10¹⁶ |
| 300 | 10²⁰ | −0.049 | −283 | −255 | −221 | −251 | −261 | 1.72×10¹⁷ |
| 300 | 3×10²⁰ | −0.016 | −184 | −151 | −120 | −147 | −156 | 4.74×10¹⁷ |
| 300 | 10²¹ | +0.037 | −44 | −1 | +14 | +3 | −11 | 9.56×10¹⁷ |
| 600 | 10¹⁷ | −0.481 | −1017 | −854 | −839 | −853 | −888 | 1.03×10¹⁴ |
| 600 | 3×10¹⁷ | −0.424 | −922 | −759 | −745 | −758 | −793 | 3.09×10¹⁴ |
| 600 | 10¹⁸ | −0.362 | −818 | −655 | −641 | −654 | −689 | 1.03×10¹⁵ |
| 600 | 3×10¹⁸ | −0.305 | −724 | −561 | −546 | −560 | −595 | 3.08×10¹⁵ |
| 600 | 10¹⁹ | −0.242 | −620 | −457 | −442 | −456 | −491 | 1.02×10¹⁶ |
| 600 | 3×10¹⁹ | −0.185 | −527 | −361 | −347 | −360 | −396 | 3.04×10¹⁶ |
| 600 | 10²⁰ | −0.120 | −428 | −254 | −240 | −253 | −291 | 9.81×10¹⁶ |
| 600 | 3×10²⁰ | −0.057 | −349 | −150 | −137 | −149 | −194 | 2.65×10¹⁷ |
| 600 | 10²¹ | +0.038 | −362 | +2 | +9 | −1 | −103 | 5.21×10¹⁷ |
| 900 | 10¹⁷ | −0.735 | −1380 | −852 | −846 | −870 | −1070 | 7.27×10¹³ |
| 900 | 3×10¹⁷ | −0.649 | −1286 | −758 | −751 | −775 | −976 | 2.18×10¹⁴ |
| 900 | 10¹⁸ | −0.556 | −1182 | −654 | −647 | −672 | −872 | 7.27×10¹⁴ |
| 900 | 3×10¹⁸ | −0.471 | −1087 | −559 | −552 | −577 | −778 | 2.18×10¹⁵ |
| 900 | 10¹⁹ | −0.377 | −984 | −455 | −448 | −473 | −674 | 7.24×10¹⁵ |
| 900 | 3×10¹⁹ | −0.291 | −889 | −359 | −353 | −378 | −581 | 2.15×10¹⁶ |
| 900 | 10²⁰ | −0.194 | −787 | −252 | −246 | −272 | −483 | 6.94×10¹⁶ |
| 900 | 3×10²⁰ | −0.100 | −694 | −148 | −143 | −173 | −407 | 1.88×10¹⁷ |
| 900 | 10²¹ | +0.039 | −581 | +3 | +3 | −67 | −386 | 3.97×10¹⁷ |

With four different tenths of the k-points left out of the fit, the mean S at 300 K and 10¹⁹ electrons per cm³ is −453.8, −453.8, −453.9 and −453.8.

### Limits

The error bar on a Seebeck coefficient from the bands alone is its largest change when a tenth of the k-points is left out of the fit. That covers the sampling alone, and not the functional or the model. Along (0.00, 1.00, 0.00) and [0 0 1] the holes' mass is over 3, so their motion that way would be by hopping, and band transport's values along it aren't to be believed. The calculation of S2's vibrations gave no static permittivity, so its carriers' coupling to them isn't given. No power factor is given for holes. The scattering wasn't calculated. No power factor is given for electrons. The electrons' conductivity mass is over 3 electron masses, so they would go only about an atomic spacing between collisions, and band transport doesn't describe them. The electrons are so heavy that they may hop, and the Seebeck coefficient of a band then doesn't apply. The bands are taken as rigid, and as they are at 0 K. Whether the crystal can be doped so far, or survives these temperatures, isn't decided here.
